# Local structure and the atoms' vibrations: K2Na2Ca10Ag3HgCl28, polymorph F1

The nominal charges in K2Na2Ca10Ag3HgCl28 are K +1, Na +1, Ca +2, Ag +1, Hg +1 and Cl -1.

The phonons here are calculated in the learned interatomic potential that was used for the structure search.

Total scattering and X-ray absorption fine structure see distances between atoms, blurred by vibration. Neighbours tend to move together, so the blur is less than their separate motions would give. For two atoms joined by the unit vector d, the mean square relative displacement is σ² = d·U₁·d + d·U₂·d − 2⟨(d·u₁)(d·u₂)⟩, where U is an atom's own mean square displacement and the last term is summed over all the phonons with their phases.

Polymorph F1's values are those of ordering F1-1 (P1, 46 atoms) alone. It stands for 100% of the weight at 300 K, which is its own and that of any other orderings that weren't calculated and are assigned to it. It is periodic, so disorder among the sites isn't included.

## Polymorph F1

The phonons are the learned potential's, from a supercell of 1656 atoms and a mesh of 8×6×6 wave vectors. Distances are those of its static structure, with no thermal expansion.

### Near contacts

Each row is a set of contacts that symmetry makes equal, in the first shell of its two elements. Two elements are listed if their shortest distance is within 1.25 times the larger of their nearest-neighbour distances. A shell ends at the widest gap in their distances that begins within 1.35 times the shortest. σ² is in Å². The last column is the share of the two atoms' separate motion at 300 K that their moving together removes.

| Pair | Length (Å) | In the primitive cell | σ² at 20 K | σ² at 100 K | σ² at 200 K | σ² at 300 K | σ² at 450 K | σ² at 600 K | Correlation |
| --- | --- | --- | --- | --- | --- | --- | --- | --- | --- |
| Na–Cl | 2.655 | 1 | 0.0056 | 0.0065 | 0.0093 | 0.0129 | 0.0185 | 0.0243 | 68% |
| Na–Cl | 2.721 | 1 | 0.0064 | 0.0078 | 0.0119 | 0.0167 | 0.0242 | 0.0319 | 63% |
| Na–Cl | 2.783 | 1 | 0.0074 | 0.0094 | 0.0149 | 0.0212 | 0.0310 | 0.0410 | 53% |
| Na–Cl | 2.787 | 1 | 0.0077 | 0.0098 | 0.0156 | 0.0222 | 0.0325 | 0.0430 | 58% |
| Na–Cl | 2.803 | 1 | 0.0082 | 0.0110 | 0.0181 | 0.0259 | 0.0381 | 0.0504 | 59% |
| Na–Cl | 2.827 | 1 | 0.0079 | 0.0103 | 0.0166 | 0.0238 | 0.0349 | 0.0462 | 46% |
| Na–Cl | 2.873 | 1 | 0.0088 | 0.0122 | 0.0205 | 0.0296 | 0.0435 | 0.0577 | 39% |
| Na–Cl | 2.912 | 1 | 0.0094 | 0.0138 | 0.0237 | 0.0343 | 0.0507 | 0.0672 | 32% |
| Na–Cl | 2.924 | 1 | 0.0094 | 0.0147 | 0.0255 | 0.0371 | 0.0548 | 0.0727 | 30% |
| Na–Cl | 2.960 | 1 | 0.0110 | 0.0185 | 0.0329 | 0.0481 | 0.0714 | 0.0949 | 32% |
| Na–Cl | 3.042 | 1 | 0.0115 | 0.0216 | 0.0392 | 0.0577 | 0.0857 | 0.1139 | 16% |
| Na–Cl | 3.167 | 1 | 0.0168 | 0.0394 | 0.0747 | 0.1108 | 0.1654 | 0.2202 | −7% |
| Na–Cl | 3.185 | 1 | 0.0173 | 0.0395 | 0.0748 | 0.1110 | 0.1657 | 0.2205 | −1% |
| K–Cl | 3.017 | 1 | 0.0055 | 0.0068 | 0.0107 | 0.0152 | 0.0222 | 0.0294 | 64% |
| K–Cl | 3.028 | 1 | 0.0057 | 0.0072 | 0.0115 | 0.0163 | 0.0239 | 0.0316 | 66% |
| K–Cl | 3.067 | 1 | 0.0055 | 0.0073 | 0.0117 | 0.0167 | 0.0245 | 0.0324 | 52% |
| K–Cl | 3.074 | 1 | 0.0063 | 0.0083 | 0.0137 | 0.0197 | 0.0290 | 0.0383 | 61% |
| K–Cl | 3.087 | 1 | 0.0057 | 0.0078 | 0.0127 | 0.0182 | 0.0266 | 0.0352 | 50% |
| K–Cl | 3.089 | 1 | 0.0065 | 0.0089 | 0.0147 | 0.0212 | 0.0312 | 0.0414 | 61% |
| K–Cl | 3.146 | 1 | 0.0065 | 0.0095 | 0.0161 | 0.0233 | 0.0344 | 0.0455 | 45% |
| K–Cl | 3.157 | 1 | 0.0066 | 0.0099 | 0.0169 | 0.0244 | 0.0360 | 0.0477 | 40% |
| K–Cl | 3.165 | 1 | 0.0066 | 0.0098 | 0.0167 | 0.0242 | 0.0357 | 0.0474 | 43% |
| K–Cl | 3.195 | 1 | 0.0069 | 0.0105 | 0.0180 | 0.0261 | 0.0386 | 0.0512 | 37% |
| K–Cl | 3.227 | 1 | 0.0069 | 0.0106 | 0.0182 | 0.0264 | 0.0389 | 0.0516 | 34% |
| K–Cl | 3.246 | 1 | 0.0071 | 0.0110 | 0.0190 | 0.0276 | 0.0409 | 0.0542 | 31% |
| K–Cl | 3.348 | 1 | 0.0089 | 0.0155 | 0.0280 | 0.0411 | 0.0610 | 0.0811 | 21% |
| K–Cl | 3.395 | 1 | 0.0094 | 0.0171 | 0.0312 | 0.0459 | 0.0682 | 0.0907 | 16% |
| K–Cl | 3.421 | 1 | 0.0105 | 0.0201 | 0.0371 | 0.0547 | 0.0815 | 0.1083 | 12% |
| K–Cl | 3.426 | 1 | 0.0108 | 0.0211 | 0.0390 | 0.0576 | 0.0857 | 0.1140 | 11% |
| Ca–Cl | 2.647 | 1 | 0.0035 | 0.0037 | 0.0049 | 0.0066 | 0.0093 | 0.0122 | 80% |
| Ca–Cl | 2.667 | 1 | 0.0037 | 0.0040 | 0.0055 | 0.0074 | 0.0105 | 0.0138 | 78% |
| Ca–Cl | 2.682 | 1 | 0.0038 | 0.0042 | 0.0058 | 0.0079 | 0.0112 | 0.0147 | 80% |
| Ca–Cl | 2.687 | 1 | 0.0038 | 0.0042 | 0.0058 | 0.0079 | 0.0112 | 0.0147 | 75% |
| Ca–Cl | 2.695 | 1 | 0.0038 | 0.0042 | 0.0059 | 0.0080 | 0.0115 | 0.0150 | 75% |
| Ca–Cl | 2.696 | 1 | 0.0039 | 0.0044 | 0.0062 | 0.0085 | 0.0121 | 0.0159 | 78% |
| Ca–Cl | 2.696 | 1 | 0.0038 | 0.0042 | 0.0058 | 0.0079 | 0.0112 | 0.0147 | 77% |
| Ca–Cl | 2.698 | 1 | 0.0038 | 0.0042 | 0.0058 | 0.0078 | 0.0112 | 0.0146 | 77% |
| Ca–Cl | 2.700 | 1 | 0.0038 | 0.0043 | 0.0060 | 0.0081 | 0.0116 | 0.0152 | 72% |
| Ca–Cl | 2.704 | 1 | 0.0039 | 0.0043 | 0.0061 | 0.0083 | 0.0119 | 0.0155 | 75% |
| Ca–Cl | 2.704 | 1 | 0.0038 | 0.0043 | 0.0060 | 0.0082 | 0.0118 | 0.0154 | 72% |
| Ca–Cl | 2.704 | 1 | 0.0038 | 0.0042 | 0.0059 | 0.0080 | 0.0114 | 0.0149 | 74% |
| Ca–Cl | 2.705 | 1 | 0.0038 | 0.0042 | 0.0059 | 0.0080 | 0.0114 | 0.0150 | 77% |
| Ca–Cl | 2.706 | 1 | 0.0039 | 0.0043 | 0.0061 | 0.0083 | 0.0118 | 0.0155 | 74% |
| Ca–Cl | 2.706 | 1 | 0.0039 | 0.0044 | 0.0062 | 0.0084 | 0.0121 | 0.0158 | 73% |
| Ca–Cl | 2.708 | 1 | 0.0039 | 0.0043 | 0.0060 | 0.0081 | 0.0116 | 0.0152 | 74% |
| Ca–Cl | 2.711 | 1 | 0.0039 | 0.0043 | 0.0061 | 0.0083 | 0.0119 | 0.0155 | 75% |
| Ca–Cl | 2.711 | 1 | 0.0039 | 0.0044 | 0.0062 | 0.0085 | 0.0122 | 0.0160 | 74% |
| Ca–Cl | 2.712 | 1 | 0.0039 | 0.0044 | 0.0061 | 0.0084 | 0.0120 | 0.0157 | 75% |
| Ca–Cl | 2.713 | 1 | 0.0039 | 0.0044 | 0.0062 | 0.0085 | 0.0122 | 0.0160 | 71% |
| Ca–Cl | 2.714 | 1 | 0.0038 | 0.0044 | 0.0062 | 0.0085 | 0.0121 | 0.0159 | 71% |
| Ca–Cl | 2.715 | 1 | 0.0038 | 0.0044 | 0.0062 | 0.0085 | 0.0122 | 0.0160 | 71% |
| Ca–Cl | 2.720 | 1 | 0.0041 | 0.0047 | 0.0067 | 0.0091 | 0.0131 | 0.0172 | 73% |
| Ca–Cl | 2.721 | 1 | 0.0039 | 0.0044 | 0.0061 | 0.0084 | 0.0120 | 0.0157 | 71% |
| Ca–Cl | 2.721 | 1 | 0.0041 | 0.0046 | 0.0065 | 0.0089 | 0.0128 | 0.0167 | 76% |
| Ca–Cl | 2.723 | 1 | 0.0039 | 0.0045 | 0.0064 | 0.0088 | 0.0126 | 0.0165 | 69% |
| Ca–Cl | 2.724 | 1 | 0.0039 | 0.0046 | 0.0066 | 0.0090 | 0.0130 | 0.0170 | 69% |
| Ca–Cl | 2.725 | 1 | 0.0040 | 0.0045 | 0.0064 | 0.0088 | 0.0126 | 0.0165 | 73% |
| Ca–Cl | 2.726 | 1 | 0.0040 | 0.0045 | 0.0064 | 0.0087 | 0.0125 | 0.0164 | 71% |
| Ca–Cl | 2.727 | 1 | 0.0040 | 0.0045 | 0.0065 | 0.0089 | 0.0128 | 0.0167 | 73% |
| Ca–Cl | 2.727 | 1 | 0.0040 | 0.0045 | 0.0064 | 0.0088 | 0.0126 | 0.0165 | 76% |
| Ca–Cl | 2.730 | 1 | 0.0040 | 0.0045 | 0.0064 | 0.0088 | 0.0126 | 0.0166 | 73% |
| Ca–Cl | 2.732 | 1 | 0.0040 | 0.0046 | 0.0066 | 0.0091 | 0.0131 | 0.0172 | 69% |
| Ca–Cl | 2.733 | 1 | 0.0041 | 0.0046 | 0.0066 | 0.0091 | 0.0130 | 0.0171 | 72% |
| Ca–Cl | 2.734 | 1 | 0.0040 | 0.0046 | 0.0066 | 0.0090 | 0.0130 | 0.0170 | 70% |
| Ca–Cl | 2.737 | 1 | 0.0040 | 0.0046 | 0.0065 | 0.0089 | 0.0128 | 0.0168 | 70% |
| Ca–Cl | 2.737 | 1 | 0.0042 | 0.0048 | 0.0069 | 0.0095 | 0.0137 | 0.0180 | 71% |
| Ca–Cl | 2.740 | 1 | 0.0042 | 0.0047 | 0.0068 | 0.0094 | 0.0135 | 0.0177 | 74% |
| Ca–Cl | 2.741 | 1 | 0.0041 | 0.0047 | 0.0068 | 0.0093 | 0.0134 | 0.0176 | 73% |
| Ca–Cl | 2.742 | 1 | 0.0041 | 0.0047 | 0.0067 | 0.0092 | 0.0133 | 0.0174 | 72% |
| Ca–Cl | 2.749 | 1 | 0.0043 | 0.0050 | 0.0072 | 0.0100 | 0.0144 | 0.0189 | 72% |
| Ca–Cl | 2.749 | 1 | 0.0042 | 0.0048 | 0.0069 | 0.0095 | 0.0137 | 0.0179 | 68% |
| Ca–Cl | 2.751 | 1 | 0.0042 | 0.0048 | 0.0070 | 0.0096 | 0.0139 | 0.0182 | 70% |
| Ca–Cl | 2.761 | 1 | 0.0043 | 0.0049 | 0.0072 | 0.0100 | 0.0144 | 0.0189 | 67% |
| Ca–Cl | 2.763 | 1 | 0.0042 | 0.0049 | 0.0072 | 0.0100 | 0.0144 | 0.0190 | 73% |
| Ca–Cl | 2.769 | 1 | 0.0044 | 0.0051 | 0.0075 | 0.0103 | 0.0149 | 0.0196 | 66% |
| Ca–Cl | 2.772 | 1 | 0.0045 | 0.0052 | 0.0076 | 0.0105 | 0.0152 | 0.0200 | 70% |
| Ca–Cl | 2.774 | 1 | 0.0044 | 0.0051 | 0.0076 | 0.0105 | 0.0152 | 0.0200 | 69% |
| Ca–Cl | 2.774 | 1 | 0.0044 | 0.0052 | 0.0077 | 0.0107 | 0.0155 | 0.0204 | 65% |
| Ca–Cl | 2.775 | 1 | 0.0044 | 0.0051 | 0.0075 | 0.0105 | 0.0151 | 0.0199 | 66% |
| Ca–Cl | 2.777 | 1 | 0.0046 | 0.0053 | 0.0078 | 0.0109 | 0.0157 | 0.0207 | 69% |
| Ca–Cl | 2.788 | 1 | 0.0045 | 0.0053 | 0.0079 | 0.0110 | 0.0160 | 0.0210 | 64% |
| Ca–Cl | 2.854 | 1 | 0.0053 | 0.0069 | 0.0109 | 0.0155 | 0.0227 | 0.0299 | 56% |
| Ca–Cl | 2.864 | 1 | 0.0055 | 0.0072 | 0.0117 | 0.0166 | 0.0244 | 0.0322 | 53% |
| Ca–Cl | 2.864 | 1 | 0.0053 | 0.0070 | 0.0112 | 0.0159 | 0.0233 | 0.0308 | 52% |
| Ca–Cl | 2.867 | 1 | 0.0054 | 0.0073 | 0.0117 | 0.0167 | 0.0245 | 0.0324 | 51% |
| Ca–Cl | 2.885 | 1 | 0.0055 | 0.0074 | 0.0119 | 0.0170 | 0.0249 | 0.0329 | 51% |
| Ca–Cl | 2.907 | 1 | 0.0059 | 0.0079 | 0.0128 | 0.0183 | 0.0269 | 0.0356 | 49% |
| Ca–Cl | 2.910 | 1 | 0.0057 | 0.0080 | 0.0131 | 0.0188 | 0.0276 | 0.0365 | 46% |
| Ca–Cl | 2.915 | 1 | 0.0058 | 0.0082 | 0.0136 | 0.0196 | 0.0288 | 0.0381 | 46% |
| Ca–Cl | 2.928 | 1 | 0.0059 | 0.0081 | 0.0134 | 0.0193 | 0.0283 | 0.0375 | 43% |
| Ca–Cl | 2.970 | 1 | 0.0066 | 0.0096 | 0.0163 | 0.0236 | 0.0348 | 0.0461 | 38% |
| Ag–Cl | 2.549 | 1 | 0.0034 | 0.0043 | 0.0067 | 0.0094 | 0.0138 | 0.0181 | 78% |
| Ag–Cl | 2.638 | 1 | 0.0044 | 0.0063 | 0.0106 | 0.0152 | 0.0225 | 0.0297 | 71% |
| Ag–Cl | 2.640 | 1 | 0.0042 | 0.0062 | 0.0104 | 0.0151 | 0.0222 | 0.0294 | 69% |
| Ag–Cl | 2.640 | 1 | 0.0041 | 0.0059 | 0.0099 | 0.0142 | 0.0209 | 0.0277 | 72% |
| Ag–Cl | 2.677 | 1 | 0.0047 | 0.0068 | 0.0116 | 0.0167 | 0.0247 | 0.0327 | 68% |
| Ag–Cl | 2.705 | 1 | 0.0051 | 0.0080 | 0.0139 | 0.0202 | 0.0299 | 0.0397 | 67% |
| Ag–Cl | 2.710 | 1 | 0.0050 | 0.0082 | 0.0143 | 0.0208 | 0.0308 | 0.0409 | 60% |
| Ag–Cl | 2.744 | 1 | 0.0056 | 0.0105 | 0.0190 | 0.0279 | 0.0414 | 0.0550 | 54% |
| Ag–Cl | 2.758 | 1 | 0.0056 | 0.0096 | 0.0171 | 0.0250 | 0.0370 | 0.0492 | 51% |
| Ag–Cl | 2.776 | 1 | 0.0060 | 0.0110 | 0.0200 | 0.0293 | 0.0436 | 0.0579 | 47% |
| Ag–Cl | 2.800 | 1 | 0.0058 | 0.0099 | 0.0177 | 0.0259 | 0.0384 | 0.0510 | 51% |
| Ag–Cl | 2.806 | 1 | 0.0061 | 0.0122 | 0.0223 | 0.0328 | 0.0488 | 0.0649 | 45% |
| Ag–Cl | 2.828 | 1 | 0.0063 | 0.0116 | 0.0210 | 0.0308 | 0.0459 | 0.0609 | 41% |
| Ag–Cl | 2.903 | 1 | 0.0070 | 0.0143 | 0.0265 | 0.0391 | 0.0582 | 0.0774 | 29% |
| Ag–Cl | 2.908 | 1 | 0.0074 | 0.0158 | 0.0294 | 0.0435 | 0.0649 | 0.0863 | 36% |
| Ag–Cl | 2.924 | 1 | 0.0075 | 0.0165 | 0.0309 | 0.0458 | 0.0682 | 0.0908 | 28% |
| Ag–Cl | 2.997 | 1 | 0.0085 | 0.0208 | 0.0395 | 0.0587 | 0.0876 | 0.1166 | 20% |
| Ag–Cl | 3.092 | 1 | 0.0090 | 0.0229 | 0.0436 | 0.0648 | 0.0968 | 0.1289 | 12% |
| Hg–Cl | 2.830 | 1 | 0.0050 | 0.0086 | 0.0153 | 0.0224 | 0.0332 | 0.0440 | 68% |
| Hg–Cl | 2.848 | 1 | 0.0047 | 0.0074 | 0.0130 | 0.0189 | 0.0280 | 0.0372 | 65% |
| Hg–Cl | 3.044 | 1 | 0.0056 | 0.0110 | 0.0201 | 0.0296 | 0.0441 | 0.0586 | 42% |
| Hg–Cl | 3.182 | 1 | 0.0063 | 0.0152 | 0.0286 | 0.0424 | 0.0632 | 0.0841 | 29% |
| Hg–Cl | 3.263 | 1 | 0.0070 | 0.0170 | 0.0322 | 0.0477 | 0.0713 | 0.0948 | 24% |
| Hg–Cl | 3.292 | 1 | 0.0061 | 0.0146 | 0.0273 | 0.0404 | 0.0603 | 0.0802 | 25% |
| Hg–Cl | 3.346 | 1 | 0.0073 | 0.0173 | 0.0326 | 0.0484 | 0.0723 | 0.0962 | 22% |
| Hg–Cl | 3.583 | 1 | 0.0110 | 0.0317 | 0.0615 | 0.0917 | 0.1372 | 0.1828 | −2% |

Where a shell is narrow, a measurement sees its thermal σ² and the static variance of its lengths added together. By kind, and split at any gap of over 0.2 Å, these are:

| Pair | Contacts in the primitive cell | Mean length (Å) | Static variance (Å²) | Thermal σ² at 20 K (Å²) | At 300 K | Range of lengths (Å) | Range of σ² at 300 K |
| --- | --- | --- | --- | --- | --- | --- | --- |
| Na–Cl | 13 | 2.895 | 0.0239 | 0.0098 | 0.0424 | 2.655 to 3.185 | 0.0129 to 0.1110 |
| K–Cl | 16 | 3.193 | 0.0181 | 0.0072 | 0.0287 | 3.017 to 3.426 | 0.0152 to 0.0576 |
| Ca–Cl | 62 | 2.753 | 0.0049 | 0.0043 | 0.0104 | 2.647 to 2.970 | 0.0066 to 0.0236 |
| Ag–Cl | 18 | 2.783 | 0.0186 | 0.0059 | 0.0297 | 2.549 to 3.092 | 0.0094 to 0.0648 |
| Hg–Cl from 2.83 Å | 7 | 3.115 | 0.0384 | 0.0060 | 0.0357 | 2.830 to 3.346 | 0.0189 to 0.0484 |
| Hg–Cl from 3.58 Å | 1 | 3.583 | 0.0000 | 0.0110 | 0.0917 | 3.583 to 3.583 | 0.0917 to 0.0917 |

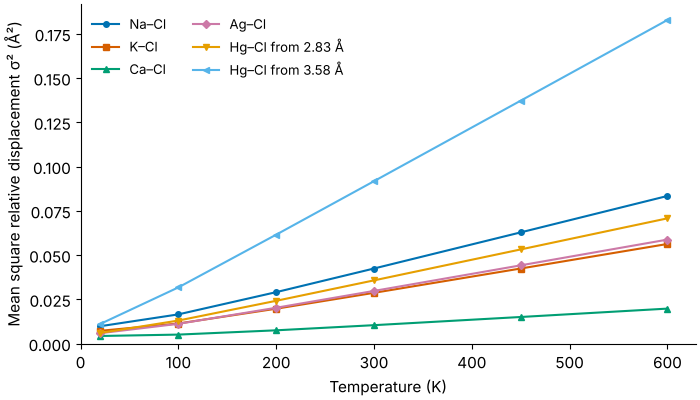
The mean σ² of each kind of near contact in F1. A stiff bond has a small value that rises slowly.

### Pair distribution

Every pair within 13.5 Å adds a Gaussian of variance σ² at its distance. With ρᵢⱼ(r) the pairs of two elements per Å and per atom, each counted from both of its atoms, ρ the atoms per Å³ and w an element's weight, G(r) = Σ wᵢ·wⱼ·ρᵢⱼ(r)/(⟨w⟩²·r) − 4πr·ρ. Here ρ = 1/25.611. For X-rays w is taken as the atomic number, and for neutrons it is the natural element's scattering length in pymatgen's table. At 300 K, in 1/Å²:

| r (Å) | X-rays | neutrons |
| --- | --- | --- |
| 1.20 | −0.59 | −0.59 |
| 1.30 | −0.64 | −0.64 |
| 1.40 | −0.69 | −0.69 |
| 1.50 | −0.74 | −0.74 |
| 1.60 | −0.79 | −0.79 |
| 1.70 | −0.83 | −0.83 |
| 1.80 | −0.88 | −0.88 |
| 1.90 | −0.93 | −0.93 |
| 2.00 | −0.98 | −0.98 |
| 2.10 | −1.03 | −1.03 |
| 2.20 | −1.08 | −1.08 |
| 2.30 | −1.10 | −1.11 |
| 2.40 | −0.99 | −1.07 |
| 2.50 | −0.44 | −0.71 |
| 2.60 | 1.12 | 0.57 |
| 2.70 | 2.83 | 2.09 |
| 2.80 | 2.24 | 1.56 |
| 2.90 | 0.77 | 0.25 |
| 3.00 | 0.02 | −0.38 |
| 3.10 | −0.35 | −0.68 |
| 3.20 | −0.62 | −0.84 |
| 3.30 | −0.77 | −0.79 |
| 3.40 | −0.73 | −0.41 |
| 3.50 | −0.47 | 0.34 |
| 3.60 | −0.03 | 1.27 |
| 3.70 | 0.50 | 2.11 |
| 3.80 | 0.95 | 2.52 |
| 3.90 | 1.12 | 2.34 |
| 4.00 | 0.92 | 1.68 |
| 4.10 | 0.48 | 0.82 |
| 4.20 | 0.02 | 0.02 |
| 4.30 | −0.25 | −0.58 |
| 4.40 | −0.29 | −0.91 |
| 4.50 | −0.15 | −0.99 |
| 4.60 | 0.04 | −0.91 |
| 4.70 | 0.15 | −0.80 |
| 4.80 | 0.13 | −0.74 |
| 4.90 | −0.02 | −0.76 |
| 5.00 | −0.27 | −0.85 |
| 5.10 | −0.56 | −0.96 |
| 5.20 | −0.76 | −0.93 |
| 5.30 | −0.73 | −0.59 |
| 5.40 | −0.60 | −0.19 |
| 5.50 | −0.65 | −0.28 |
| 5.60 | −0.82 | −0.70 |
| 5.70 | −0.84 | −0.93 |
| 5.80 | −0.64 | −0.85 |
| 5.90 | −0.24 | −0.51 |
| 6.00 | 0.35 | 0.00 |
| 6.10 | 0.95 | 0.52 |
| 6.20 | 1.36 | 0.91 |
| 6.30 | 1.49 | 1.17 |
| 6.40 | 1.40 | 1.36 |
| 6.50 | 1.20 | 1.56 |
| 6.60 | 0.98 | 1.74 |
| 6.70 | 0.75 | 1.79 |
| 6.80 | 0.47 | 1.57 |
| 6.90 | 0.11 | 1.05 |
| 7.00 | −0.28 | 0.37 |
| 7.10 | −0.61 | −0.25 |
| 7.20 | −0.83 | −0.67 |
| 7.30 | −0.92 | −0.87 |
| 7.40 | −0.94 | −0.92 |
| 7.50 | −0.96 | −0.93 |
| 7.60 | −0.99 | −0.95 |
| 7.70 | −1.01 | −0.98 |
| 7.80 | −0.99 | −1.01 |
| 7.90 | −0.87 | −1.03 |
| 8.00 | −0.64 | −1.02 |

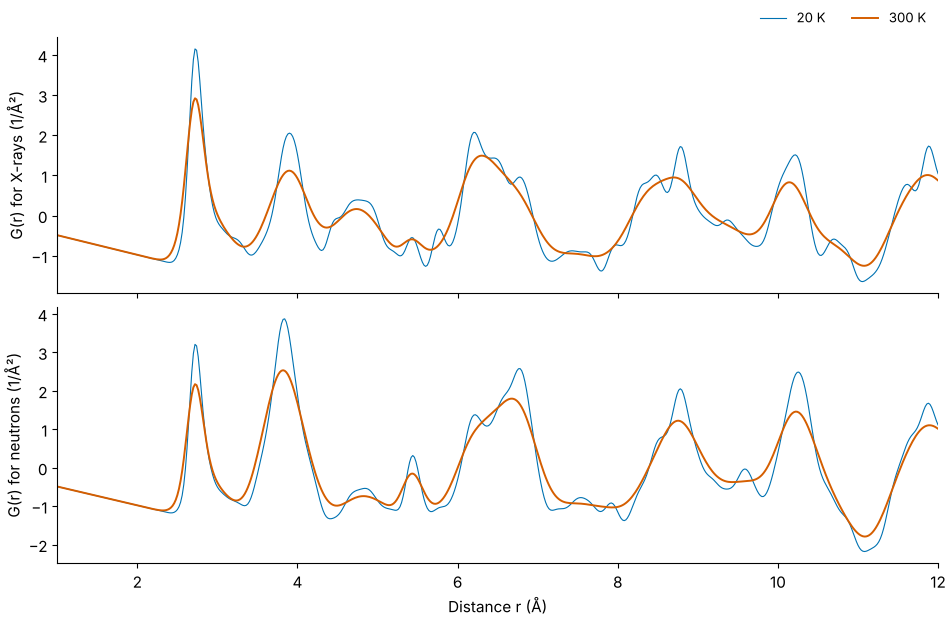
The reduced pair distribution function of F1 at 20 and 300 K, weighted for X-rays and for neutrons. The peaks' widths come from harmonic vibration alone, with no instrument's blur.

### Kinetic energies and isotopes

An atom's kinetic energy K is half of its share of every mode's energy, and its mean force constant is its mass times its mean square angular frequency. K exceeds the classical 3kT/2 by an amount that, when hot, goes as the force constant over the mass, so among one element's sites the stiffest draws the heavy isotopes most. Modes too soft to count elsewhere are given their classical energy here. For a nominal isotope one unit heavier than the element's mean mass m, whether or not it has one, ln β = (K/kT − 3/2)/(m + 1), to first order in the mass. For the first site below at 300 K that is (40.780/25.852 − 1.5)/(22.99 + 1) = 3.23×10⁻³. Between two phases at equilibrium the difference of their 1000 ln β is the vibrational part of the fractionation, per thousand. In the heaviest elements the nucleus's size matters more.

| Element | Atoms | Nearest neighbour (Å) | K at 20 K (meV) | K at 300 K | K at 600 K | Force constant (N/m) | 1000 ln β at 300 K | At 600 K |
| --- | --- | --- | --- | --- | --- | --- | --- | --- |
| Na | 1 | 2.655 | 14.514 | 40.780 | 78.568 | 37 | 3.23 | 0.82 |
| Na | 1 | 2.787 | 10.613 | 39.900 | 78.121 | 21 | 1.81 | 0.46 |
| Cl | 1 | 2.708 | 14.047 | 40.706 | 78.531 | 55 | 2.05 | 0.52 |
| Cl | 1 | 2.640 | 13.343 | 40.563 | 78.459 | 51 | 1.89 | 0.48 |
| Cl | 1 | 2.737 | 14.522 | 40.761 | 78.558 | 57 | 2.10 | 0.53 |
| Cl | 1 | 2.638 | 14.133 | 40.711 | 78.533 | 55 | 2.05 | 0.52 |
| Cl | 1 | 2.704 | 14.058 | 40.749 | 78.554 | 56 | 2.09 | 0.53 |
| Cl | 1 | 2.733 | 14.995 | 40.900 | 78.629 | 61 | 2.25 | 0.57 |
| Cl | 1 | 2.704 | 12.871 | 40.580 | 78.470 | 52 | 1.91 | 0.48 |
| Cl | 1 | 2.725 | 14.087 | 40.710 | 78.533 | 55 | 2.05 | 0.52 |
| Cl | 1 | 2.706 | 13.936 | 40.658 | 78.506 | 54 | 2.00 | 0.50 |
| Cl | 1 | 2.698 | 13.928 | 40.767 | 78.563 | 57 | 2.11 | 0.53 |
| Cl | 1 | 2.549 | 14.339 | 40.898 | 78.630 | 61 | 2.25 | 0.57 |
| Cl | 1 | 2.734 | 14.399 | 40.783 | 78.570 | 57 | 2.13 | 0.54 |
| Cl | 1 | 2.667 | 13.250 | 40.599 | 78.478 | 52 | 1.93 | 0.49 |
| Cl | 1 | 2.713 | 13.014 | 40.564 | 78.461 | 51 | 1.90 | 0.48 |
| Cl | 1 | 2.704 | 14.045 | 40.717 | 78.537 | 55 | 2.06 | 0.52 |
| Cl | 1 | 2.640 | 13.600 | 40.636 | 78.496 | 53 | 1.97 | 0.50 |
| Cl | 1 | 2.721 | 14.794 | 40.836 | 78.597 | 59 | 2.18 | 0.55 |
| Cl | 1 | 2.687 | 13.843 | 40.655 | 78.505 | 54 | 1.99 | 0.50 |
| Cl | 1 | 2.712 | 14.037 | 40.739 | 78.548 | 56 | 2.08 | 0.53 |
| Cl | 1 | 2.742 | 14.762 | 40.842 | 78.600 | 59 | 2.19 | 0.55 |
| Cl | 1 | 2.715 | 12.905 | 40.564 | 78.461 | 51 | 1.90 | 0.48 |
| Cl | 1 | 2.711 | 14.138 | 40.718 | 78.537 | 55 | 2.06 | 0.52 |
| Cl | 1 | 2.710 | 14.443 | 40.774 | 78.565 | 57 | 2.12 | 0.54 |
| Cl | 1 | 2.705 | 14.132 | 40.832 | 78.597 | 59 | 2.18 | 0.55 |
| Cl | 1 | 2.647 | 14.137 | 40.899 | 78.632 | 61 | 2.25 | 0.57 |
| Cl | 1 | 2.726 | 14.626 | 40.831 | 78.594 | 59 | 2.18 | 0.55 |
| Cl | 1 | 2.695 | 13.468 | 40.598 | 78.477 | 52 | 1.93 | 0.49 |
| Cl | 1 | 2.700 | 12.986 | 40.591 | 78.475 | 52 | 1.92 | 0.49 |
| K | 1 | 3.028 | 10.927 | 39.924 | 78.133 | 36 | 1.11 | 0.28 |
| K | 1 | 3.017 | 10.984 | 39.937 | 78.140 | 36 | 1.12 | 0.28 |
| Ca | 1 | 2.698 | 18.013 | 41.969 | 79.179 | 104 | 3.00 | 0.76 |
| Ca | 1 | 2.667 | 18.666 | 42.223 | 79.311 | 112 | 3.24 | 0.83 |
| Ca | 1 | 2.721 | 14.862 | 40.941 | 78.651 | 70 | 2.04 | 0.52 |
| Ca | 1 | 2.696 | 17.303 | 41.714 | 79.048 | 95 | 2.77 | 0.70 |
| Ca | 1 | 2.687 | 17.849 | 41.891 | 79.139 | 101 | 2.93 | 0.75 |
| Ca | 1 | 2.700 | 18.009 | 41.966 | 79.178 | 104 | 3.00 | 0.76 |
| Ca | 1 | 2.682 | 18.510 | 42.169 | 79.283 | 110 | 3.19 | 0.81 |
| Ca | 1 | 2.749 | 14.826 | 40.897 | 78.628 | 68 | 2.00 | 0.50 |
| Ca | 1 | 2.647 | 17.603 | 41.829 | 79.107 | 99 | 2.87 | 0.73 |
| Ca | 1 | 2.706 | 17.575 | 41.796 | 79.090 | 98 | 2.84 | 0.72 |
| Ag | 1 | 2.549 | 6.150 | 39.226 | 77.782 | 39 | 0.16 | 0.04 |
| Ag | 1 | 2.640 | 6.251 | 39.202 | 77.769 | 36 | 0.15 | 0.04 |
| Ag | 1 | 2.640 | 6.093 | 39.165 | 77.751 | 33 | 0.14 | 0.03 |
| Hg | 1 | 2.830 | 4.353 | 38.951 | 77.643 | 28 | 0.03 | 0.01 |

## Limits

As a test, six supercells were drawn from the harmonic phonons' own distribution of displacements, with zero-point motion. This is the rms force that the harmonic constants miss in them, as a share of the whole, at the first of 100, 300 and 600 K where it passes 40%. The test's supercell is smaller than the phonons', and has harmonic constants of its own. A large share need not shift an element's mean frequency much.

| T (K) | All atoms of F1 | Na | Cl | K | Ca | Ag | Hg |
| --- | --- | --- | --- | --- | --- | --- | --- |
| 300 | 37% | 47% | 37% | 46% | 29% | 53% | 61% |
| 600 | 55% | 75% | 54% | 56% | 40% | 73% | 59% |

The motion is harmonic, so the peaks are symmetric. These values have no error bar of their own. The potential has no spins, so magnetic order, its heat capacity and its coupling to the lattice are left out. In F1 55% of the rms force at 600 K isn't harmonic, so its values at that temperature and above are rough. For Hg in F1 61% of the rms force isn't harmonic at 300 K, so that element's motion is rough from there. No separate long-range electric term is added to the phonons, so the splitting of longitudinal from transverse optical modes is missing at Γ and rough near it. Neutrons are strongly absorbed by natural Hg, and that absorption is left out.
